# Field gradients at the nuclei: Sc2Ti3Si3H30, polymorph S52

The nominal charges in Sc2Ti3Si3H30 are Sc +3, Ti +4, Si +4 and H -1.

A nucleus with a spin above 1/2 isn't spherical, so its energy depends on its direction in the gradient of the electric field at its site. That gradient is a traceless tensor, zero at a cubic site, and comes mostly from the atom's own p and d electrons close to the nucleus. It is therefore a sensitive mark of how a site is bonded. Its principal values are ordered so that |Vxx| ≤ |Vyy| ≤ |Vzz|, and it is described by Vzz and the asymmetry η = |Vxx − Vyy|/|Vzz|. The sign of Vzz means little where η is near 1.

VASP finds the tensor from the all-electron density that the PAW method rebuilds inside each atom. The structures are held as they were relaxed in r²SCAN+rVV10, and the dispersion term, which hardly touches the density, is left out here. Each run is made in r²SCAN and again in LAK, a meta-GGA of another design, and the difference is the error bar. Each functional has its own zero of total energy, so the two energies can't be compared. The bar shows how far a value hangs on the functional, and leaves out the error of the structure, vibrations and spin–orbit coupling. Like atoms' values are averaged. A gradient under 0.005×10²¹ V/m² is within the numerical noise, and gets no η or coupling.

The coupling C_Q = eQVzz/h sets the levels of H = h C_Q [3Iz² − I(I + 1) + η(Ix² − Iy²)]/(4I(2I − 1)), whose transitions in no magnetic field are the lines of quadrupole resonance. Nuclear constants, which are inputs: ²H, spin 1, Q = 2.858 mb; ⁴⁵Sc, spin 7/2, Q = -220 mb; ⁴⁹Ti, spin 7/2, Q = 247 mb. The usual NMR nuclei of Si have no quadrupole moment, so their gradients split no NMR line.

Polymorph S52 has the space group P1 and 38 atoms in its cell. Taken as metals: Sc2Ti3Si3H30, ScH3, TiSi2, TiH2.

For reference, H2, ScH3, TiSi2 and TiH2 are relaxed in the same way and put through the same calculation. They made up the lowest mixture of competing phases at 0 K in the learned potential of the structure search. DFT may favour another mixture, so a sample that split could hold other phases, with other spectra.

## Sc2Ti3Si3H30, polymorph S52

Within 0.02 Å its space group is P1, and its cell of 38 atoms has these vectors in Å, which fix x, y and z: a₁ = (3.1486, 0.0001, 0.0017); a₂ = (0.0037, 5.6918, -0.0086); a₃ = (1.1283, 2.6969, 24.9612). Each atom's number in VASP's tables for this cell (a supercell has its own), its site and its fractional coordinates are:

```
  1 H1    0.10177 0.98073 0.52860
  2 H2    0.56458 0.93263 0.63073
  3 H3    0.18333 0.85581 0.74345
  4 H4    0.91745 0.34317 0.93144
  5 H5    0.38334 0.28697 0.04573
  6 H6    0.77448 0.25145 0.94594
  7 H7    0.98005 0.30493 0.68082
  8 H8    0.63582 0.29139 0.81804
  9 H9    0.69382 0.16409 0.45705
 10 H10   0.22958 0.86798 0.53073
 11 H11   0.21222 0.27785 0.39878
 12 H12   0.80496 0.97411 0.13913
 13 H13   0.29078 0.20491 0.18001
 14 H14   0.27516 0.20801 0.06777
 15 H15   0.78147 0.35170 0.20592
 16 H16   0.46288 0.40013 0.58141
 17 H17   0.11773 0.40226 0.68777
 18 H18   0.49925 0.34959 0.79719
 19 H19   0.12088 0.81440 0.86068
 20 H20   0.33776 0.80006 0.99718
 21 H21   0.01010 0.86092 0.88409
 22 H22   0.70188 0.83700 0.64290
 23 H23   0.02328 0.76727 0.75538
 24 H24   0.68682 0.71851 0.46289
 25 H25   0.53531 0.40976 0.55258
 26 H26   0.20153 0.59253 0.42636
 27 H27   0.27600 0.81389 0.22107
 28 H28   0.26312 0.18607 0.25629
 29 H29   0.45382 0.75084 0.97444
 30 H30   0.82673 0.67943 0.08136
 31 Si1   0.80542 0.70401 0.13975
 32 Si2   0.74831 0.57346 0.29713
 33 Si3   0.73079 0.89368 0.34685
 34 Sc1   0.19847 0.92940 0.43623
 35 Sc2   0.77474 0.01221 0.22418
 36 Ti1   0.23769 0.23975 0.32721
 37 Ti2   0.70949 0.46627 0.40549
 38 Ti3   0.27780 0.49384 0.21582
```

| Site | Atoms in the cell | Neighbours (within 1.2 times either atom's nearest, as they are or scaled by covalent radii, with no atom but hydrogen between; a cation among anions lists only those) |
| --- | --- | --- |
| H1 | 1 | 1 H at 0.76 Å; 1 Sc at 2.38 Å; 1 H at 2.40 Å |
| H2 | 1 | 1 H at 0.74 Å |
| H3 | 1 | 1 H at 0.74 Å |
| H4 | 1 | 1 H at 0.74 Å |
| H5 | 1 | 1 H at 0.75 Å |
| H6 | 1 | 1 H at 0.74 Å |
| H7 | 1 | 1 H at 0.74 Å |
| H8 | 1 | 1 H at 0.74 Å |
| H9 | 1 | 1 Ti at 2.04 Å; 2 Sc at 2.16–2.17 Å; 3 H at 2.19–2.40 Å |
| H10 | 1 | 1 H at 0.76 Å; 1 Sc at 2.37 Å |
| H11 | 1 | 3 Ti at 1.83–1.92 Å; 3 H at 1.99–2.21 Å; 1 Sc at 2.10 Å |
| H12 | 1 | 1 Si at 1.54 Å; 1 Sc at 2.17 Å |
| H13 | 1 | 3 H at 1.91–1.93 Å; 1 Ti at 1.96 Å; 2 Sc at 2.16 Å |
| H14 | 1 | 1 H at 0.75 Å |
| H15 | 1 | 2 Ti at 1.80 Å; 4 H at 1.93–2.17 Å; 1 Sc at 1.94 Å; 1 Si at 2.73 Å |
| H16 | 1 | 1 H at 0.75 Å |
| H17 | 1 | 1 H at 0.74 Å |
| H18 | 1 | 1 H at 0.74 Å |
| H19 | 1 | 1 H at 0.74 Å |
| H20 | 1 | 1 H at 0.74 Å |
| H21 | 1 | 1 H at 0.74 Å |
| H22 | 1 | 1 H at 0.74 Å |
| H23 | 1 | 1 H at 0.74 Å |
| H24 | 1 | 2 H at 1.99–2.00 Å; 2 Sc at 2.04–2.05 Å; 1 Ti at 2.14 Å |
| H25 | 1 | 1 H at 0.75 Å |
| H26 | 1 | 2 Ti at 1.83 Å; 1 Sc at 1.96 Å; 3 H at 1.99–2.00 Å |
| H27 | 1 | 1 Ti at 1.84 Å; 2 Sc at 1.94 Å; 2 Si at 2.73 Å |
| H28 | 1 | 2 Ti at 1.84–1.93 Å; 3 H at 1.91–2.17 Å; 2 Sc at 2.07 Å |
| H29 | 1 | 1 H at 0.74 Å |
| H30 | 1 | 1 Si at 1.49 Å |
| Si1 | 1 | 2 H at 1.49–1.54 Å |
| Si2 | 1 | 3 H at 2.73 Å |
| Si3 | 1 | 1 Si at 2.32 Å; 3 Ti at 2.53–2.71 Å; 3 Sc at 2.77–3.08 Å |
| Sc1 | 1 | 8 H at 1.96–2.38 Å |
| Sc2 | 1 | 8 H at 1.94–2.17 Å |
| Ti1 | 1 | 2 H at 1.83–1.84 Å |
| Ti2 | 1 | 6 H at 1.83–2.14 Å |
| Ti3 | 1 | 5 H at 1.80–1.96 Å |

The main run is in r²SCAN, on a 13×7×2 mesh of k-points. Its settings, its last cycles and its gradients are:

```
ENCUT = 600
LASPH = True
EDIFF = 7.6e-06
ISMEAR = 0
SIGMA = 0.1
METAGGA = R2SCAN
LEFG = True

       N       E                     dE             d eps       ncg     rms          rms(c)
DAV:  10    -0.209689104897E+03    0.54014E-04   -0.14141E-04 25056   0.832E-02    0.199E-02
DAV:  11    -0.209689067675E+03    0.37222E-04   -0.45462E-05 23792   0.517E-02    0.134E-02
DAV:  12    -0.209689070271E+03   -0.25960E-05   -0.55263E-05 21752   0.369E-02
   1 F= -.20968907E+03 E0= -.20967956E+03  d E =-.190261E-01

Electric field gradients (V/A^2)
---------------------------------------------------------------------
 ion       V_xx      V_yy      V_zz      V_xy      V_xz      V_yz
---------------------------------------------------------------------
   1      -2.952    15.826   -12.874   -20.087     1.882    -2.820
   2       1.220     6.755    -7.975   -19.927    11.885   -13.632
   3       4.960     3.314    -8.274    20.276   -12.869   -12.399
   4       0.312     4.284    -4.596    18.340   -13.801   -15.347
   5      -7.405    -2.912    10.316    10.642   -15.085   -18.564
   6       0.351     4.328    -4.679    18.318   -13.737   -15.237
   7       0.942    12.550   -13.492    22.087     6.705     8.718
   8       1.910    -9.507     7.597   -10.880    20.651   -12.513
   9       0.211     1.877    -2.087    -0.094    -0.009    -1.463
  10      -2.985    15.996   -13.011   -20.084     1.576    -2.099
  11       0.135    -1.279     1.144     0.010     0.000     1.863
  12      -7.304    10.598    -3.294     0.020    -0.031     1.939
  13      -0.449     2.246    -1.797    -0.003     0.012     0.747
  14      -7.374    -2.738    10.112    10.671   -15.044   -18.589
  15       6.655     2.014    -8.669    -0.004     0.006    -0.552
  16     -12.740   -15.809    28.548    -0.391   -12.066     1.365
  17       0.953    12.585   -13.538    22.129     6.638     8.615
  18       1.792    -9.549     7.757   -10.958    20.782   -12.673
  19      -7.119    -6.718    13.837    -9.298   -16.541    16.892
  20      -6.009    -5.839    11.848   -10.110   -16.739    16.847
  21      -7.023    -6.706    13.729    -9.291   -16.538    16.751
  22       1.244     6.773    -8.017   -19.888    11.816   -13.614
  23       4.961     3.422    -8.383    20.310   -12.754   -12.311
  24       2.183     0.414    -2.597    -0.066     0.034     0.213
  25     -12.499   -15.612    28.111    -0.424   -11.958     1.448
  26       5.954     1.675    -7.629     0.014     0.022     3.568
  27       1.438     6.473    -7.910    -0.000     0.003     1.261
  28      -3.019    -0.871     3.889    -0.010    -0.006     1.131
  29      -6.101    -5.963    12.064   -10.092   -16.859    16.911
  30      -6.970    -5.698    12.667     0.010    -0.045     4.085
  31      47.805    11.079   -58.884     0.087    -0.054     8.390
  32      31.351   -17.619   -13.732    -0.018     0.043     6.331
  33      30.639   -25.476    -5.163     0.085     0.015    17.270
  34     -20.745   -12.623    33.368     1.860    -0.177     6.004
  35     -23.037   -22.215    45.252     0.156    -0.059     8.498
  36       1.895   -10.888     8.994     0.115    -0.003    19.705
  37     -27.204    -3.343    30.546    -0.167    -0.090   -10.868
  38     -10.854     9.063     1.791     0.130    -0.053     9.548
```

For an error bar it is repeated in LAK, on a 13×7×2 mesh of k-points. Its settings, its last cycles and its gradients are:

```
ENCUT = 600
LASPH = True
EDIFF = 7.6e-06
ISMEAR = 0
SIGMA = 0.1
METAGGA = LAK
LEFG = True

       N       E                     dE             d eps       ncg     rms          rms(c)
DAV:  10    -0.141307640945E+03    0.53315E-04   -0.18245E-04 26192   0.999E-02    0.178E-02
DAV:  11    -0.141307616277E+03    0.24668E-04   -0.87722E-05 24688   0.716E-02    0.103E-02
DAV:  12    -0.141307609096E+03    0.71810E-05   -0.58397E-05 21856   0.487E-02
   1 F= -.14130761E+03 E0= -.14129824E+03  d E =-.187311E-01

Electric field gradients (V/A^2)
---------------------------------------------------------------------
 ion       V_xx      V_yy      V_zz      V_xy      V_xz      V_yz
---------------------------------------------------------------------
   1      -2.976    15.945   -12.969   -20.224     1.903    -2.851
   2       1.237     6.830    -8.067   -20.137    12.024   -13.784
   3       5.027     3.345    -8.372    20.490   -13.013   -12.531
   4       0.320     4.318    -4.639    18.527   -13.950   -15.518
   5      -7.495    -2.932    10.426    10.781   -15.265   -18.780
   6       0.364     4.359    -4.723    18.513   -13.880   -15.396
   7       0.954    12.685   -13.640    22.326     6.782     8.810
   8       1.934    -9.603     7.669   -10.988    20.851   -12.630
   9       0.201     1.949    -2.150    -0.097    -0.014    -1.533
  10      -3.006    16.096   -13.090   -20.217     1.582    -2.109
  11       0.128    -1.398     1.270     0.011     0.000     1.935
  12      -7.378    10.712    -3.334     0.017    -0.028     2.021
  13      -0.529     2.391    -1.862    -0.002     0.014     0.792
  14      -7.471    -2.790    10.260    10.772   -15.195   -18.787
  15       6.988     2.028    -9.016    -0.003     0.007    -0.521
  16     -12.880   -15.984    28.864    -0.398   -12.202     1.382
  17       0.968    12.718   -13.687    22.358     6.711     8.705
  18       1.813    -9.642     7.829   -11.069    20.993   -12.796
  19      -7.187    -6.789    13.976    -9.397   -16.717    17.070
  20      -6.070    -5.906    11.976   -10.217   -16.913    17.038
  21      -7.095    -6.782    13.877    -9.386   -16.710    16.931
  22       1.265     6.837    -8.103   -20.113    11.953   -13.763
  23       5.018     3.456    -8.474    20.525   -12.898   -12.438
  24       2.241     0.489    -2.730    -0.070     0.040     0.171
  25     -12.643   -15.777    28.420    -0.432   -12.074     1.484
  26       6.187     1.696    -7.883     0.015     0.022     3.687
  27       1.398     6.803    -8.202    -0.000     0.003     1.296
  28      -3.183    -0.818     4.001    -0.010    -0.006     1.159
  29      -6.162    -6.038    12.200   -10.211   -17.061    17.101
  30      -7.052    -5.790    12.842     0.011    -0.045     4.160
  31      46.921    11.541   -58.461     0.086    -0.054     8.797
  32      32.669   -18.722   -13.947    -0.016     0.044     6.478
  33      31.837   -26.356    -5.481     0.082     0.014    17.730
  34     -21.856   -12.528    34.384     1.896    -0.174     5.819
  35     -23.382   -24.009    47.391     0.158    -0.072     8.598
  36       1.417   -12.022    10.604     0.112     0.005    20.080
  37     -28.705    -3.609    32.314    -0.158    -0.097   -11.344
  38     -11.793     9.713     2.080     0.127    -0.049    10.266
```

At Sc2, atom 35 of the table, the tensor's principal values are -22.95, -23.35 and 46.31 V/Å². As 1 V/Å² is 10²⁰ V/m², Vzz = 4.631×10²¹ V/m², and η = |-2.295 − (-2.335)|/4.631 = 0.01. Its coupling is C_Q = eQVzz/h = 0.02418 × (-220) × (4.631) = -24.633 MHz.

| Site | Atoms | Vzz (10²¹ V/m²) | η |
| --- | --- | --- | --- |
| H1 | 1 | +2.889 ± 0.021 | 0.09 ± <0.01 |
| H2 | 1 | +3.224 ± 0.035 | 0.00 ± <0.01 |
| H3 | 1 | +3.230 ± 0.035 | 0.00 ± <0.01 |
| H4 | 1 | +3.229 ± 0.034 | 0.00 ± <0.01 |
| H5 | 1 | +3.205 ± 0.038 | 0.00 ± <0.01 |
| H6 | 1 | +3.218 ± 0.034 | 0.00 ± <0.01 |
| H7 | 1 | +3.223 ± 0.035 | 0.00 ± <0.01 |
| H8 | 1 | +3.219 ± 0.031 | 0.00 ± <0.01 |
| H9 | 1 | -0.257 ± 0.009 | 0.84 ± 0.01 |
| H10 | 1 | +2.888 ± 0.019 | 0.09 ± <0.01 |
| H11 | 1 | -0.229 ± 0.012 | 0.88 ± 0.01 |
| H12 | 1 | +1.086 ± 0.013 | 0.34 ± <0.01 |
| H13 | 1 | +0.238 ± 0.015 | 0.62 ± 0.04 |
| H14 | 1 | +3.200 ± 0.034 | 0.00 ± <0.01 |
| H15 | 1 | -0.870 ± 0.034 | 0.53 ± 0.02 |
| H16 | 1 | +3.186 ± 0.035 | 0.01 ± <0.01 |
| H17 | 1 | +3.223 ± 0.034 | 0.00 ± <0.01 |
| H18 | 1 | +3.245 ± 0.032 | 0.00 ± <0.01 |
| H19 | 1 | +3.244 ± 0.034 | 0.00 ± <0.01 |
| H20 | 1 | +3.207 ± 0.035 | 0.00 ± <0.01 |
| H21 | 1 | +3.229 ± 0.034 | 0.00 ± <0.01 |
| H22 | 1 | +3.217 ± 0.036 | 0.00 ± <0.01 |
| H23 | 1 | +3.225 ± 0.035 | 0.00 ± <0.01 |
| H24 | 1 | -0.261 ± 0.013 | 0.67 ± 0.04 |
| H25 | 1 | +3.142 ± 0.034 | 0.00 ± <0.01 |
| H26 | 1 | -0.884 ± 0.030 | 0.35 ± 0.01 |
| H27 | 1 | -0.802 ± 0.029 | 0.64 ± 0.02 |
| H28 | 1 | +0.414 ± 0.012 | 0.46 ± 0.04 |
| H29 | 1 | +3.227 ± 0.037 | 0.00 ± <0.01 |
| H30 | 1 | +1.353 ± 0.019 | 0.03 ± <0.01 |
| Si1 | 1 | -5.988 ± 0.033 | 0.60 ± 0.02 |
| Si2 | 1 | +3.135 ± 0.132 | 0.42 ± <0.01 |
| Si3 | 1 | -3.535 ± 0.114 | 0.73 ± 0.01 |
| Sc1 | 1 | +3.414 ± 0.096 | 0.24 ± 0.03 |
| Sc2 | 1 | +4.631 ± 0.211 | 0.01 ± 0.03 |
| Ti1 | 1 | -2.302 ± 0.074 | 0.84 ± 0.05 |
| Ti2 | 1 | +3.373 ± 0.186 | 0.61 ± <0.01 |
| Ti3 | 1 | +1.564 ± 0.121 | 0.39 ± 0.01 |

| Site | Nucleus | C_Q (MHz) | Lines with no applied or hyperfine field (MHz) |
| --- | --- | --- | --- |
| H1 | ²H | +0.200 ± 0.001 | 0.145, 0.154 |
| H2 | ²H | +0.223 ± 0.002 | 0.167, 0.167 |
| H3 | ²H | +0.223 ± 0.002 | 0.167, 0.168 |
| H4 | ²H | +0.223 ± 0.002 | 0.167, 0.167 |
| H5 | ²H | +0.221 ± 0.003 | 0.166, 0.166 |
| H6 | ²H | +0.222 ± 0.002 | 0.167, 0.167 |
| H7 | ²H | +0.223 ± 0.002 | 0.167, 0.167 |
| H8 | ²H | +0.222 ± 0.002 | 0.167, 0.167 |
| H9 | ²H | -0.018 ± 0.001 | 0.010, 0.017 |
| H10 | ²H | +0.200 ± 0.001 | 0.145, 0.154 |
| H11 | ²H | -0.016 ± 0.001 | 0.008, 0.015 |
| H12 | ²H | +0.075 ± 0.001 | 0.050, 0.063 |
| H13 | ²H | +0.016 ± 0.001 | 0.010, 0.015 |
| H14 | ²H | +0.221 ± 0.002 | 0.166, 0.166 |
| H15 | ²H | -0.060 ± 0.002 | 0.037, 0.053 |
| H16 | ²H | +0.220 ± 0.002 | 0.165, 0.165 |
| H17 | ²H | +0.223 ± 0.002 | 0.167, 0.167 |
| H18 | ²H | +0.224 ± 0.002 | 0.168, 0.168 |
| H19 | ²H | +0.224 ± 0.002 | 0.168, 0.168 |
| H20 | ²H | +0.222 ± 0.002 | 0.166, 0.166 |
| H21 | ²H | +0.223 ± 0.002 | 0.167, 0.167 |
| H22 | ²H | +0.222 ± 0.002 | 0.167, 0.167 |
| H23 | ²H | +0.223 ± 0.002 | 0.167, 0.167 |
| H24 | ²H | -0.018 ± 0.001 | 0.011, 0.017 |
| H25 | ²H | +0.217 ± 0.002 | 0.163, 0.163 |
| H26 | ²H | -0.061 ± 0.002 | 0.041, 0.051 |
| H27 | ²H | -0.055 ± 0.002 | 0.033, 0.050 |
| H28 | ²H | +0.029 ± 0.001 | 0.018, 0.025 |
| H29 | ²H | +0.223 ± 0.003 | 0.167, 0.167 |
| H30 | ²H | +0.094 ± 0.001 | 0.069, 0.071 |
| Sc1 | ⁴⁵Sc | -18.16 ± 0.51 | 1.55, 2.52, 3.87 |
| Sc2 | ⁴⁵Sc | -24.63 ± 1.12 | 1.76, 3.52, 5.28 |
| Ti1 | ⁴⁹Ti | -13.75 ± 0.44 | 2.30, 1.80, 2.73 |
| Ti2 | ⁴⁹Ti | +20.15 ± 1.11 | 2.71, 2.62, 4.15 |
| Ti3 | ⁴⁹Ti | +9.34 ± 0.72 | 0.96, 1.26, 1.97 |

## H2, a competing phase

Within 0.02 Å its space group is P21/c, and its cell of 4 atoms has these vectors in Å, which fix x, y and z: a₁ = (3.2272, -0.0130, -0.0031); a₂ = (0.1161, 3.2261, -0.0007); a₃ = (0.0071, 0.0013, 4.5559). Each atom's number in VASP's tables for this cell (a supercell has its own), its site and its fractional coordinates are:

```
  1 H1    0.93655 0.06093 0.93668
  2 H1    0.43520 0.56278 0.55348
  3 H1    0.55932 0.45768 0.43590
  4 H1    0.06048 0.95580 0.05427
```

| Site | Atoms in the cell | Neighbours (within 1.2 times either atom's nearest, as they are or scaled by covalent radii, with no atom but hydrogen between; a cation among anions lists only those) |
| --- | --- | --- |
| H1 | 4 | 1 H at 0.74 Å |

The main run is in r²SCAN, on a 7×7×5 mesh of k-points. Its settings, its last cycles and its gradients are:

```
ENCUT = 600
LASPH = True
EDIFF = 8e-07
ISMEAR = 0
SIGMA = 0.03
METAGGA = R2SCAN
LEFG = True

       N       E                     dE             d eps       ncg     rms          rms(c)
DAV:   3    -0.138047596977E+02   -0.12770E-03   -0.16709E-04  2510   0.119E-01    0.636E-03
DAV:   4    -0.138047630938E+02   -0.33960E-05   -0.39459E-06  3024   0.165E-02    0.245E-03
DAV:   5    -0.138047631365E+02   -0.42709E-07   -0.93878E-07  2574   0.739E-03
   1 F= -.13804763E+02 E0= -.13804763E+02  d E =-.371918E-17

Electric field gradients (V/A^2)
---------------------------------------------------------------------
 ion       V_xx      V_yy      V_zz      V_xy      V_xz      V_yz
---------------------------------------------------------------------
   1      -2.932    -5.978     8.910   -11.545    18.071   -15.839
   2      -3.000    -5.965     8.965   -11.522   -18.044    15.869
   3      -3.000    -5.968     8.968   -11.522   -18.045    15.870
   4      -2.930    -5.978     8.908   -11.544    18.069   -15.837
```

For an error bar it is repeated in LAK, on a 7×7×5 mesh of k-points. Its settings, its last cycles and its gradients are:

```
ENCUT = 600
LASPH = True
EDIFF = 8e-07
ISMEAR = 0
SIGMA = 0.03
METAGGA = LAK
LEFG = True

       N       E                     dE             d eps       ncg     rms          rms(c)
DAV:   4    -0.139444045754E+02   -0.34385E-05   -0.14464E-05  2544   0.314E-02    0.586E-03
DAV:   5    -0.139444006888E+02    0.38866E-05   -0.73626E-06  2574   0.202E-02    0.875E-04
DAV:   6    -0.139444006021E+02    0.86681E-07   -0.23136E-07  2714   0.303E-03
   1 F= -.13944401E+02 E0= -.13944401E+02  d E =-.750839E-11

Electric field gradients (V/A^2)
---------------------------------------------------------------------
 ion       V_xx      V_yy      V_zz      V_xy      V_xz      V_yz
---------------------------------------------------------------------
   1      -2.960    -6.044     9.004   -11.673    18.286   -16.023
   2      -3.029    -6.034     9.063   -11.650   -18.255    16.053
   3      -3.028    -6.042     9.070   -11.650   -18.258    16.056
   4      -2.959    -6.050     9.008   -11.672    18.284   -16.021
```

At H1, atom 1 of the table, the tensor's principal values are -16.00, -16.10 and 32.10 V/Å². As 1 V/Å² is 10²⁰ V/m², Vzz = 3.210×10²¹ V/m², and η = |-1.600 − (-1.610)|/3.210 = 0.00. Its coupling is C_Q = eQVzz/h = 0.02418 × (2.858) × (3.210) = 0.222 MHz.

| Site | Atoms | Vzz (10²¹ V/m²) | η |
| --- | --- | --- | --- |
| H1 | 4 | +3.210 ± 0.037 | 0.00 ± <0.01 |

| Site | Nucleus | C_Q (MHz) | Lines with no applied or hyperfine field (MHz) |
| --- | --- | --- | --- |
| H1 | ²H | +0.222 ± 0.003 | 0.166, 0.167 |

## ScH3, a competing phase

Within 0.02 Å its space group is P63cm, and its cell of 24 atoms has these vectors in Å, which fix x, y and z: a₁ = (5.7773, 0.0000, 0.0000); a₂ = (-2.8886, 5.0033, 0.0000); a₃ = (0.0000, 0.0000, 6.1000). Each atom's number in VASP's tables for this cell (a supercell has its own), its site and its fractional coordinates are:

```
  1 H1    0.00000 0.69933 0.41093
  2 H1    0.69933 0.00000 0.41093
  3 H1    0.30067 0.30067 0.41093
  4 H1    0.00000 0.30067 0.91093
  5 H1    0.30067 0.00000 0.91093
  6 H1    0.69933 0.69933 0.91093
  7 H2    0.00000 0.64279 0.08964
  8 H2    0.64279 0.00000 0.08964
  9 H2    0.35721 0.35721 0.08964
 10 H2    0.00000 0.35721 0.58964
 11 H2    0.35721 0.00000 0.58964
 12 H2    0.64279 0.64279 0.58964
 13 H3    0.00000 0.00000 0.18899
 14 H3    0.00000 0.00000 0.68899
 15 H4    0.66667 0.33333 0.29053
 16 H4    0.33333 0.66667 0.29053
 17 H4    0.33333 0.66667 0.79053
 18 H4    0.66667 0.33333 0.79053
 19 Sc1   0.00000 0.32961 0.25009
 20 Sc1   0.32961 0.00000 0.25009
 21 Sc1   0.67039 0.67039 0.25009
 22 Sc1   0.00000 0.67039 0.75009
 23 Sc1   0.67039 0.00000 0.75009
 24 Sc1   0.32961 0.32961 0.75009
```

| Site | Atoms in the cell | Neighbours (within 1.2 times either atom's nearest, as they are or scaled by covalent radii, with no atom but hydrogen between; a cation among anions lists only those) |
| --- | --- | --- |
| H1 | 6 | 7 H at 1.99–2.26 Å; 4 Sc at 2.07–2.35 Å |
| H2 | 6 | 7 H at 1.99–2.26 Å; 4 Sc at 2.06–2.22 Å |
| H3 | 2 | 3 Sc at 1.94 Å; 6 H at 2.15–2.20 Å |
| H4 | 4 | 3 Sc at 1.95 Å; 6 H at 2.16–2.23 Å |
| Sc1 | 6 | 11 H at 1.94–2.35 Å |

The main run is in r²SCAN, on a 8×8×7 mesh of k-points. Its settings, its last cycles and its gradients are:

```
ENCUT = 600
LASPH = True
EDIFF = 4.8e-06
ISMEAR = 0
SIGMA = 0.1
METAGGA = R2SCAN
LEFG = True

       N       E                     dE             d eps       ncg     rms          rms(c)
DAV:   5    -0.159728626302E+03   -0.61335E-03   -0.22841E-03  8440   0.394E-01    0.473E-02
DAV:   6    -0.159728538762E+03    0.87540E-04   -0.40870E-04  8600   0.224E-01    0.104E-02
DAV:   7    -0.159728541083E+03   -0.23209E-05   -0.35816E-05  7456   0.523E-02
   1 F= -.15972854E+03 E0= -.15972706E+03  d E =-.295813E-02

Electric field gradients (V/A^2)
---------------------------------------------------------------------
 ion       V_xx      V_yy      V_zz      V_xy      V_xz      V_yz
---------------------------------------------------------------------
   1      -0.138    -1.769     1.907     1.419     0.697    -1.207
   2      -2.590     0.683     1.907     0.003    -1.394     0.000
   3      -0.138    -1.770     1.908    -1.413     0.697     1.208
   4      -0.138    -1.769     1.908     1.419    -0.697     1.208
   5      -2.591     0.683     1.908     0.004     1.394     0.000
   6      -0.139    -1.770     1.908    -1.412    -0.697    -1.207
   7      -1.421    -0.381     1.802    -0.893     0.567    -0.981
   8       0.132    -1.934     1.802     0.004    -1.133     0.000
   9      -1.421    -0.381     1.802     0.901     0.567     0.981
  10      -1.421    -0.380     1.802    -0.894    -0.566     0.982
  11       0.133    -1.935     1.802     0.004     1.133     0.000
  12      -1.421    -0.381     1.802     0.901    -0.566    -0.981
  13       3.453     3.456    -6.909     0.003     0.001     0.001
  14       3.452     3.456    -6.908     0.003    -0.000    -0.001
  15       3.450     3.451    -6.901     0.001    -0.000    -0.000
  16       3.450     3.451    -6.901     0.001    -0.000    -0.000
  17       3.449     3.451    -6.900     0.002     0.001     0.001
  18       3.449     3.451    -6.900     0.002     0.001     0.001
  19      -9.510   -12.403    21.913     2.515    -2.673     4.631
  20     -13.858    -8.055    21.913     0.005     5.347     0.000
  21      -9.510   -12.403    21.913    -2.506    -2.673    -4.631
  22      -9.510   -12.403    21.914     2.516     2.674    -4.630
  23     -13.859    -8.055    21.914     0.005    -5.347     0.001
  24      -9.510   -12.403    21.914    -2.505     2.674     4.631
```

For an error bar it is repeated in LAK, on a 8×8×7 mesh of k-points. Its settings, its last cycles and its gradients are:

```
ENCUT = 600
LASPH = True
EDIFF = 4.8e-06
ISMEAR = 0
SIGMA = 0.1
METAGGA = LAK
LEFG = True

       N       E                     dE             d eps       ncg     rms          rms(c)
DAV:   7    -0.980525692026E+02   -0.67183E-04   -0.49536E-04  8592   0.184E-01    0.102E-02
DAV:   8    -0.980525742041E+02   -0.50015E-05   -0.26199E-05  6936   0.475E-02    0.775E-03
DAV:   9    -0.980525766285E+02   -0.24244E-05   -0.38720E-06  5440   0.438E-02
   1 F= -.98052577E+02 E0= -.98051080E+02  d E =-.299276E-02

Electric field gradients (V/A^2)
---------------------------------------------------------------------
 ion       V_xx      V_yy      V_zz      V_xy      V_xz      V_yz
---------------------------------------------------------------------
   1      -0.106    -1.798     1.904     1.471     0.721    -1.249
   2      -2.649     0.745     1.904     0.003    -1.442     0.000
   3      -0.106    -1.798     1.905    -1.465     0.721     1.249
   4      -0.107    -1.798     1.905     1.472    -0.721     1.249
   5      -2.650     0.745     1.905     0.003     1.442     0.000
   6      -0.107    -1.798     1.905    -1.465    -0.721    -1.249
   7      -1.435    -0.366     1.800    -0.919     0.597    -1.033
   8       0.163    -1.963     1.800     0.004    -1.193     0.000
   9      -1.435    -0.365     1.800     0.926     0.597     1.034
  10      -1.435    -0.365     1.800    -0.919    -0.597     1.034
  11       0.164    -1.964     1.800     0.004     1.194     0.000
  12      -1.435    -0.366     1.801     0.926    -0.597    -1.033
  13       3.543     3.546    -7.089     0.003     0.001     0.001
  14       3.542     3.546    -7.088     0.004    -0.000    -0.001
  15       3.533     3.534    -7.067     0.001    -0.000    -0.000
  16       3.533     3.534    -7.067     0.001    -0.000    -0.000
  17       3.531     3.534    -7.065     0.002     0.001     0.001
  18       3.531     3.534    -7.065     0.002     0.001     0.001
  19      -9.895   -13.050    22.945     2.742    -2.630     4.556
  20     -14.636    -8.309    22.945     0.005     5.260     0.000
  21      -9.895   -13.050    22.945    -2.732    -2.630    -4.555
  22      -9.895   -13.050    22.946     2.743     2.631    -4.555
  23     -14.637    -8.309    22.946     0.005    -5.260     0.001
  24      -9.895   -13.050    22.945    -2.732     2.630     4.556
```

At Sc1, atom 19 of the table, the tensor's principal values are -8.06, -14.64 and 22.70 V/Å². As 1 V/Å² is 10²⁰ V/m², Vzz = 2.270×10²¹ V/m², and η = |-0.806 − (-1.464)|/2.270 = 0.29. Its coupling is C_Q = eQVzz/h = 0.02418 × (-220) × (2.270) = -12.073 MHz.

| Site | Atoms | Vzz (10²¹ V/m²) | η |
| --- | --- | --- | --- |
| H1 | 6 | -0.299 ± 0.008 | 0.54 ± 0.03 |
| H2 | 6 | +0.238 ± 0.005 | 0.63 ± 0.01 |
| H3 | 2 | -0.691 ± 0.018 | 0.00 ± <0.01 |
| H4 | 4 | -0.690 ± 0.017 | 0.00 ± <0.01 |
| Sc1 | 6 | +2.270 ± 0.097 | 0.29 ± 0.01 |

| Site | Nucleus | C_Q (MHz) | Lines with no applied or hyperfine field (MHz) |
| --- | --- | --- | --- |
| H1 | ²H | -0.021 ± 0.001 | 0.013, 0.018 |
| H2 | ²H | +0.016 ± <0.001 | 0.010, 0.015 |
| H3 | ²H | -0.048 ± 0.001 | 0.036, 0.036 |
| H4 | ²H | -0.048 ± 0.001 | 0.036, 0.036 |
| Sc1 | ⁴⁵Sc | -12.07 ± 0.52 | 1.09, 1.66, 2.57 |

## TiSi2, a competing phase

Within 0.02 Å its space group is Cmcm, and its cell of 6 atoms has these vectors in Å, which fix x, y and z: a₁ = (3.5232, 0.0000, 0.0000); a₂ = (0.0000, 0.0000, 3.5605); a₃ = (1.7616, -6.7369, 0.0000). Each atom's number in VASP's tables for this cell (a supercell has its own), its site and its fractional coordinates are:

```
  1 Si1   0.44143 0.75000 0.11715
  2 Si1   0.55857 0.25000 0.88285
  3 Si2   0.75071 0.75000 0.49858
  4 Si2   0.24929 0.25000 0.50142
  5 Ti1   0.10285 0.75000 0.79430
  6 Ti1   0.89715 0.25000 0.20570
```

| Site | Atoms in the cell | Neighbours (within 1.2 times either atom's nearest, as they are or scaled by covalent radii, with no atom but hydrogen between; a cation among anions lists only those) |
| --- | --- | --- |
| Si1 | 2 | 2 Si at 2.38 Å; 6 Ti at 2.57–2.80 Å |
| Si2 | 2 | 4 Si at 2.50 Å; 4 Ti at 2.66 Å |
| Ti1 | 2 | 10 Si at 2.57–2.80 Å; 6 Ti at 3.29–3.56 Å |

The main run is in r²SCAN, on a 12×12×6 mesh of k-points. Its settings, its last cycles and its gradients are:

```
ENCUT = 600
LASPH = True
EDIFF = 1.2e-06
ISMEAR = 0
SIGMA = 0.1
METAGGA = R2SCAN
LEFG = True

       N       E                     dE             d eps       ncg     rms          rms(c)
DAV:   7    -0.687070487208E+02   -0.11383E-05   -0.10200E-04 20068   0.169E-01    0.176E-02
DAV:   8    -0.687070480293E+02    0.69150E-06   -0.20978E-05 14732   0.664E-02    0.481E-03
DAV:   9    -0.687070482371E+02   -0.20777E-06   -0.29625E-06 12316   0.297E-02
   1 F= -.68707048E+02 E0= -.68703149E+02  d E =-.779771E-02

Electric field gradients (V/A^2)
---------------------------------------------------------------------
 ion       V_xx      V_yy      V_zz      V_xy      V_xz      V_yz
---------------------------------------------------------------------
   1     -26.127    42.619   -16.492    -0.000     0.000    -0.000
   2     -26.127    42.619   -16.492    -0.000     0.000    -0.000
   3       9.828   -19.814     9.986     0.000     0.000     0.000
   4       9.828   -19.814     9.986     0.000    -0.000    -0.000
   5       3.044    -8.352     5.308     0.001     0.000    -0.000
   6       3.044    -8.352     5.308     0.001    -0.000    -0.000
```

For an error bar it is repeated in LAK, on a 12×12×6 mesh of k-points. Its settings, its last cycles and its gradients are:

```
ENCUT = 600
LASPH = True
EDIFF = 1.2e-06
ISMEAR = 0
SIGMA = 0.1
METAGGA = LAK
LEFG = True

       N       E                     dE             d eps       ncg     rms          rms(c)
DAV:   7    -0.269639066799E+02   -0.39108E-05   -0.18588E-04 21356   0.191E-01    0.194E-02
DAV:   8    -0.269639134169E+02   -0.67370E-05   -0.17569E-05 15844   0.417E-02    0.481E-03
DAV:   9    -0.269639139855E+02   -0.56859E-06   -0.29022E-06 12364   0.242E-02
   1 F= -.26963914E+02 E0= -.26960141E+02  d E =-.754665E-02

Electric field gradients (V/A^2)
---------------------------------------------------------------------
 ion       V_xx      V_yy      V_zz      V_xy      V_xz      V_yz
---------------------------------------------------------------------
   1     -26.329    44.065   -17.736     0.000    -0.000     0.000
   2     -26.329    44.065   -17.736     0.000     0.000    -0.000
   3       8.953   -18.274     9.321     0.000     0.000     0.000
   4       8.953   -18.274     9.321     0.000    -0.000    -0.000
   5       2.659    -6.958     4.299     0.001    -0.000    -0.000
   6       2.659    -6.958     4.299     0.001     0.000    -0.000
```

At Ti1, atom 5 of the table, the tensor's principal values are 3.04, 5.31 and -8.35 V/Å². As 1 V/Å² is 10²⁰ V/m², Vzz = -0.835×10²¹ V/m², and η = |0.304 − (0.531)|/0.835 = 0.27. Its coupling is C_Q = eQVzz/h = 0.02418 × (247) × (-0.835) = -4.988 MHz.

| Site | Atoms | Vzz (10²¹ V/m²) | η |
| --- | --- | --- | --- |
| Si1 | 2 | +4.262 ± 0.145 | 0.23 ± 0.03 |
| Si2 | 2 | -1.981 ± 0.154 | 0.01 ± 0.01 |
| Ti1 | 2 | -0.835 ± 0.139 | 0.27 ± 0.04 |

| Site | Nucleus | C_Q (MHz) | Lines with no applied or hyperfine field (MHz) |
| --- | --- | --- | --- |
| Ti1 | ⁴⁹Ti | -4.99 ± 0.83 | 0.44, 0.69, 1.06 |

## TiH2, a competing phase

Within 0.02 Å its space group is Fm-3m, and its cell of 3 atoms has these vectors in Å, which fix x, y and z: a₁ = (0.0000, 2.1968, 2.1968); a₂ = (2.1968, 0.0000, 2.1968); a₃ = (2.1968, 2.1968, 0.0000). Each atom's number in VASP's tables for this cell (a supercell has its own), its site and its fractional coordinates are:

```
  1 H1    0.25000 0.25000 0.25000
  2 H1    0.75000 0.75000 0.75000
  3 Ti1   0.00000 0.00000 0.00000
```

| Site | Atoms in the cell | Neighbours (within 1.2 times either atom's nearest, as they are or scaled by covalent radii, with no atom but hydrogen between; a cation among anions lists only those) |
| --- | --- | --- |
| H1 | 2 | 4 Ti at 1.90 Å; 6 H at 2.20 Å |
| Ti1 | 1 | 8 H at 1.90 Å |

The main run is in r²SCAN, on a 16×16×16 mesh of k-points. Its settings, its last cycles and its gradients are:

```
ENCUT = 600
LASPH = True
EDIFF = 6e-07
ISMEAR = 0
SIGMA = 0.1
METAGGA = R2SCAN
LEFG = True

       N       E                     dE             d eps       ncg     rms          rms(c)
DAV:   5    -0.237162395619E+02   -0.25179E-05   -0.15624E-05  6710   0.103E-01    0.555E-03
DAV:   6    -0.237162402965E+02   -0.73462E-06   -0.72231E-07  4526   0.215E-02    0.728E-04
DAV:   7    -0.237162403094E+02   -0.12838E-07   -0.26668E-07  2468   0.958E-03
   1 F= -.23716240E+02 E0= -.23711465E+02  d E =-.955117E-02

Electric field gradients (V/A^2)
---------------------------------------------------------------------
 ion       V_xx      V_yy      V_zz      V_xy      V_xz      V_yz
---------------------------------------------------------------------
   1       0.000     0.000    -0.000    -0.001    -0.001    -0.001
   2       0.000     0.000    -0.000    -0.001    -0.001    -0.001
   3      -0.000    -0.000     0.000     0.000     0.000     0.000
```

For an error bar it is repeated in LAK, on a 16×16×16 mesh of k-points. Its settings, its last cycles and its gradients are:

```
ENCUT = 600
LASPH = True
EDIFF = 6e-07
ISMEAR = 0
SIGMA = 0.1
METAGGA = LAK
LEFG = True

       N       E                     dE             d eps       ncg     rms          rms(c)
DAV:   6    -0.120000589496E+02    0.44051E-05   -0.74388E-06  6220   0.435E-02    0.180E-03
DAV:   7    -0.120000600763E+02   -0.11267E-05   -0.30321E-07  2722   0.732E-03    0.128E-03
DAV:   8    -0.120000604899E+02   -0.41357E-06   -0.17376E-07  2498   0.137E-02
   1 F= -.12000060E+02 E0= -.11995363E+02  d E =-.939486E-02

Electric field gradients (V/A^2)
---------------------------------------------------------------------
 ion       V_xx      V_yy      V_zz      V_xy      V_xz      V_yz
---------------------------------------------------------------------
   1       0.000     0.000    -0.000    -0.001    -0.001    -0.001
   2       0.000     0.000    -0.000    -0.001    -0.001    -0.001
   3      -0.000    -0.000     0.000     0.000     0.000     0.000
```

Every gradient is under 0.005×10²¹ V/m², which is the numerical noise.

| Site | Atoms | Vzz (10²¹ V/m²) | η |
| --- | --- | --- | --- |
| H1 | 2 | +0.000 ± <0.001 | none |
| Ti1 | 1 | +0.000 ± <0.001 | none |

## Pictures

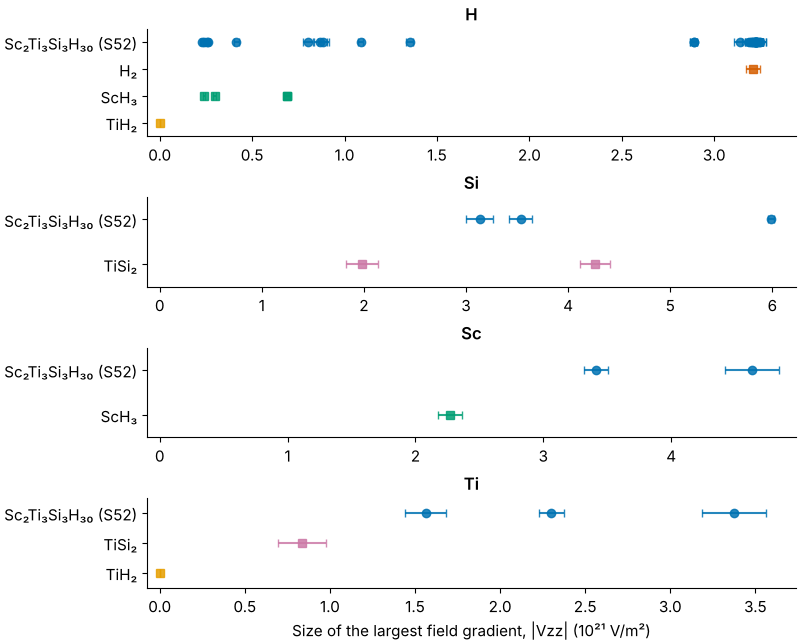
The size of the largest principal field gradient, |Vzz|, at each site of Sc2Ti3Si3H30 (S52), as circles, and of its competing phases, as squares, in VASP's r²SCAN. A bar is the change to LAK. Each element has its own scale.

## Wall times

Each is the whole time from the start to the converged result. Like runs can differ several times over from one machine to another.

```
VASP, r²SCAN, field gradients, Sc2Ti3Si3H30 (S52), 38 atoms, 600 eV, 13×7×2 k-points: 26.9 min on 16 virtual CPU cores (AMD EPYC)
VASP, LAK, field gradients, Sc2Ti3Si3H30 (S52), 38 atoms, 600 eV, 13×7×2 k-points: 27.2 min on 16 virtual CPU cores (AMD EPYC)
VASP, r²SCAN, field gradients, H2, 4 atoms, 600 eV, 7×7×5 k-points: 0.27 min on 16 virtual CPU cores (Intel(R) Xeon(R) Processor)
VASP, LAK, field gradients, H2, 4 atoms, 600 eV, 7×7×5 k-points: 0.25 min on 16 virtual CPU cores (AMD EPYC)
VASP, r²SCAN, field gradients, ScH3, 24 atoms, 600 eV, 8×8×7 k-points: 1.4 min on 16 virtual CPU cores (AMD EPYC)
VASP, LAK, field gradients, ScH3, 24 atoms, 600 eV, 8×8×7 k-points: 3.0 min on 16 virtual CPU cores (AMD EPYC)
VASP, r²SCAN, field gradients, TiSi2, 6 atoms, 600 eV, 12×12×6 k-points: 1.6 min on 16 virtual CPU cores (AMD EPYC)
VASP, LAK, field gradients, TiSi2, 6 atoms, 600 eV, 12×12×6 k-points: 2.0 min on 16 virtual CPU cores (Intel(R) Xeon(R) Processor)
VASP, r²SCAN, field gradients, TiH2, 3 atoms, 600 eV, 16×16×16 k-points: 0.25 min on 16 virtual CPU cores (AMD EPYC)
VASP, LAK, field gradients, TiH2, 3 atoms, 600 eV, 16×16×16 k-points: 0.37 min on 16 virtual CPU cores (AMD EPYC)
```

Further known sources of error: the PAW files or their frozen cores.
